# The electronic properties of each polymorph of Be3V3Cu2IO12

The nominal charges in Be3V3Cu2IO12 are Be +2, V +5, Cu +2, I -1 and O -2. A search with a learned interatomic potential found its low states, of which a few were chosen to stand for the rest. The states were relaxed in DFT (VASP 6.6.1, r²SCAN+rVV10, PAW, a cutoff of 600 eV, no spin-orbit coupling and no U), keeping their symmetry. They were picked by the potential's energies, as the lowest states of the close polymorphs and of some unlike ones, so some low states are left out. The relaxations used a coarser k-mesh than the final energies and bands. Spins started parallel, so other magnetic orders weren't tried here. A structure is given by its space group, its conventional cell in Å and degrees, and one atom of each site, with its Wyckoff position and fractional coordinates. Wave vectors and meshes refer to the primitive cell that was calculated, which isn't always the one printed. An atom's neighbours are those within 1.2 times the distance of its nearest, with each distance scaled by the two atoms' covalent radii, and any within the sum of those radii.

The states, with their space group (at a looser tolerance than in the listed structures), their energy in meV per atom above the lowest in DFT and in the learned potential, their volume in Å³/atom, and their r²SCAN+rVV10 gap in eV:
S1 (an ordered state), P42: 0.0, 0.0, 13.48, 0.84, spin-polarised
S5 (an ordered state that relaxes into another polymorph), P1: +7.2, +8.3, 14.39, 0.91, spin-polarised
S2 (an ordered state), P1: +7.2, +4.9, 14.42, 0.90, spin-polarised
S7 (an ordered state), P1: +9.5, +8.9, 13.78, 0.64, spin-polarised
S9 (an ordered state), P1: +10.4, +9.1, 14.30, 0.97, spin-polarised
S3 (an ordered state), P1: +10.8, +7.5, 14.63, 0.48, spin-polarised
S4 (an ordered state), P1: +10.9, +7.9, 14.58, 0.85, spin-polarised
S10 (an ordered state of polymorph S11), P1: +21.7, +9.5, 15.38, 0.47, spin-polarised
S11 (an ordered state), P1: +21.7, +9.5, 15.39, 0.47, spin-polarised
S6 (an ordered state), P1: +23.8, +8.5, 15.37, 0.46, spin-polarised
S19 (an ordered state), P1: +24.9, +10.4, 15.47, 0.49, spin-polarised
S12 (an ordered state), P1: +26.4, +9.5, 15.64, 0.44, spin-polarised

The polymorphs in DFT, with the static energy of the lowest state calculated for each, in meV per atom above the lowest of all and then against the competing mixture:
S1: 0.0, +75.4
S2: +7.2, +82.6
S7: +9.5, +84.8
S9: +10.4, +85.8
S3: +10.8, +86.2
S4: +10.9, +86.3
S11: +21.7, +97.0
S6: +23.8, +99.2
S19: +24.9, +100.2
S12: +26.4, +101.8
Of the potential's leading polymorphs, S5 has no DFT result that kept to the polymorph's structure.
In static DFT Be3V3Cu2IO12 lies 75.4 meV/atom above V2CuO6, BeO, Cu5I6 and I2, which are DFT's lowest mixture of the solids that the potential put in a mixture at any temperature. With the potential's free energies shifted by DFT, the lowest polymorph with DFT and its free energy above the products in meV per atom are S1 at +72.6 at 100 K, S1 at +70.7 at 300 K, S1 at +68.6 at 450 K, S1 at +68.1 at 600 K and S1 at +72.6 at 900 K. On that basis, at 100, 300 and 450 K Be3V3Cu2IO12 is unstable, and would split into BeO, Cu5I6, I2 and V2CuO6; at 600 K it is unstable, and would split into BeO, Cu5I6, V2CuO6 and I2 gas; at 900 K it is unstable, and would split into BeO, V2CuO6, VCuO3 and I2 gas.

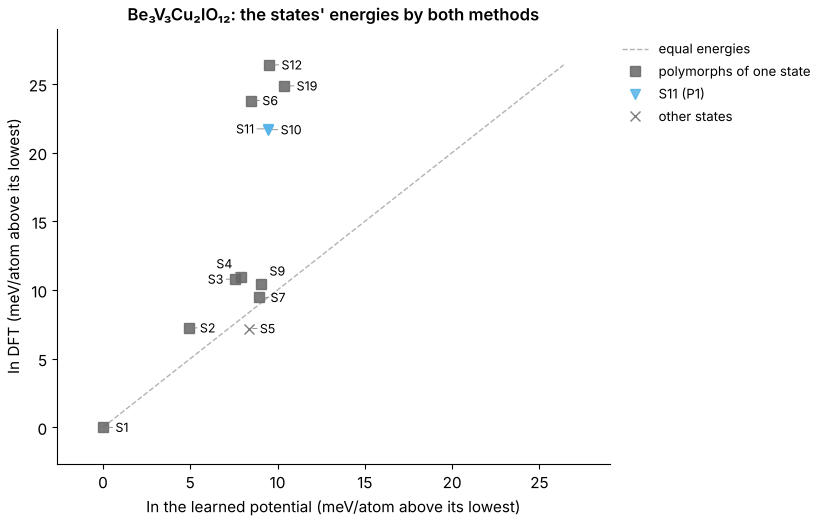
The static energies of the 12 states relaxed in r²SCAN+rVV10 against the learned potential's, by polymorph. Both put S1 lowest. After a common shift the two differ by 6.6 meV/atom, as a root mean square.

## Each polymorph's properties

The polymorphs' properties are for static structures, with no thermal expansion and no shift of the gap by vibrations.

Polymorph S1, which is taken as one ordered structure:
volume: 13.48 Å³/atom
r²SCAN+rVV10 gap: 0.840 eV
r²SCAN+rVV10 direct gap: 0.882 eV
net moment: 0.095 μB/atom
mean inverse hole mass: 0.23 per electron mass
mean inverse electron mass: 0.36 per electron mass

Polymorph S2, which is taken as one ordered structure:
volume: 14.42 Å³/atom
r²SCAN+rVV10 gap: 0.901 eV
r²SCAN+rVV10 direct gap: 0.975 eV
net moment: 0.095 μB/atom
mean inverse hole mass: 0.04 per electron mass
mean inverse electron mass: 0.11 per electron mass

Polymorph S7, which is taken as one ordered structure:
volume: 13.78 Å³/atom
r²SCAN+rVV10 gap: 0.638 eV
r²SCAN+rVV10 direct gap: 0.638 eV
net moment: 0.095 μB/atom
mean inverse hole mass: 0.05 per electron mass
mean inverse electron mass: 0.08 per electron mass

Polymorph S9, which is taken as one ordered structure:
volume: 14.30 Å³/atom
r²SCAN+rVV10 gap: 0.968 eV
r²SCAN+rVV10 direct gap: 1.027 eV
net moment: 0.095 μB/atom
mean inverse hole mass: 0.23 per electron mass
mean inverse electron mass: 0.14 per electron mass

Polymorph S3, which is taken as one ordered structure:
volume: 14.63 Å³/atom
r²SCAN+rVV10 gap: 0.483 eV
r²SCAN+rVV10 direct gap: 0.488 eV
net moment: 0.095 μB/atom
mean inverse hole mass: 0.05 per electron mass
mean inverse electron mass: 0.12 per electron mass

Polymorph S4, which is taken as one ordered structure:
volume: 14.58 Å³/atom
r²SCAN+rVV10 gap: 0.854 eV
r²SCAN+rVV10 direct gap: 0.866 eV
net moment: 0.095 μB/atom
mean inverse hole mass: 0.05 per electron mass
mean inverse electron mass: 0.09 per electron mass

Polymorph S11, which is taken as one ordered structure:
volume: 15.39 Å³/atom
r²SCAN+rVV10 gap: 0.473 eV
r²SCAN+rVV10 direct gap: 0.481 eV
net moment: 0.048 μB/atom
mean inverse hole mass: 0.11 per electron mass
mean inverse electron mass: 0.07 per electron mass

Polymorph S6, which is taken as one ordered structure:
volume: 15.37 Å³/atom
r²SCAN+rVV10 gap: 0.459 eV
r²SCAN+rVV10 direct gap: 0.459 eV
net moment: 0.048 μB/atom
mean inverse hole mass: 0.16 per electron mass
mean inverse electron mass: 0.09 per electron mass

Polymorph S19, which is taken as one ordered structure:
volume: 15.47 Å³/atom
r²SCAN+rVV10 gap: 0.495 eV
r²SCAN+rVV10 direct gap: 0.495 eV
net moment: 0.048 μB/atom
mean inverse hole mass: 0.13 per electron mass
mean inverse electron mass: 0.10 per electron mass

Polymorph S12, which is taken as one ordered structure:
volume: 15.64 Å³/atom
r²SCAN+rVV10 gap: 0.445 eV
r²SCAN+rVV10 direct gap: 0.449 eV
net moment: 0.048 μB/atom
mean inverse hole mass: 0.08 per electron mass
mean inverse electron mass: 0.04 per electron mass

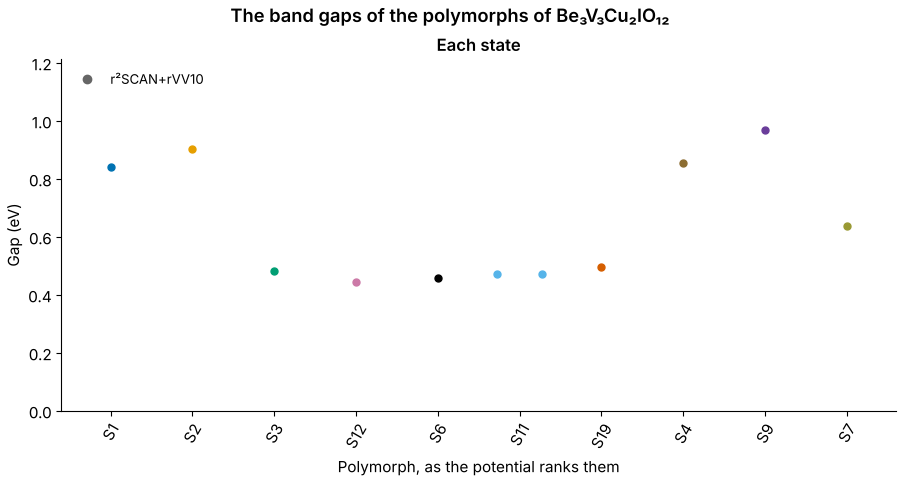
The gaps of each polymorph's states that have DFT; in r²SCAN+rVV10 S1 has 0.84 eV.

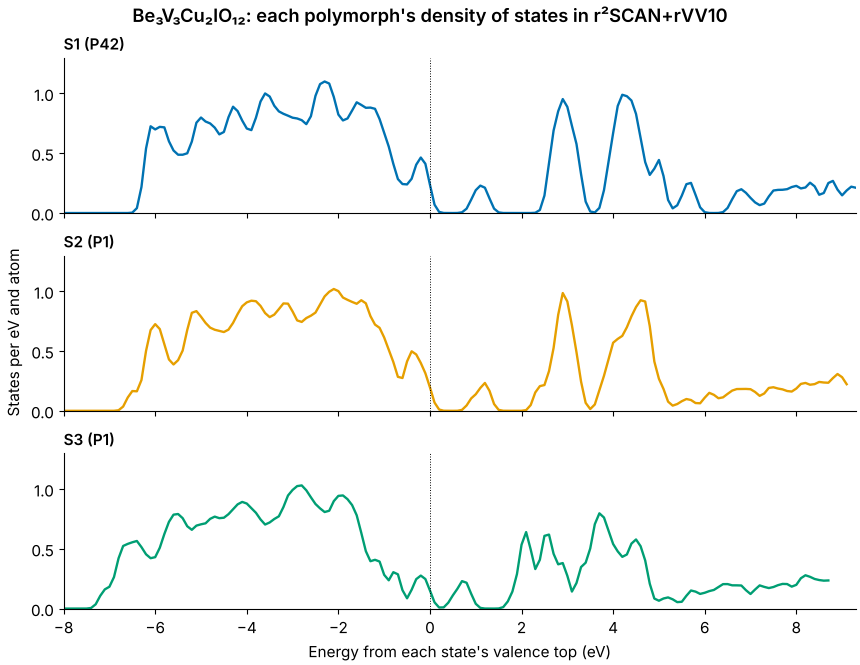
The density of states of S1, S2 and S3, the lowest 3 polymorphs in the potential at 300 K that have DFT. Each state's valence top is put at 0, and each is smeared by 0.1 eV.
